# Polymorphs under pressure: Pd2SCl6, polymorph S2

DFT here is VASP in r²SCAN+rVV10.

The nominal charges in Pd2SCl6 are Pd +4, S -2 and Cl -1.

## The polymorphs of Pd2SCl6 under pressure

Pressure favours the denser polymorph, since its free energy rises at a rate equal to its volume. All are counted from S2, which has the lowest free energy at 300 K among those calculated in DFT, though it need not have the lowest static energy. To first order, one that lies ΔF above it and differs in volume by ΔV overtakes it at P = −ΔF/ΔV, where one GPa times one Å³ is 6.2415 meV. The static energy ΔE gives a second estimate, without vibrations or the orderings' entropy.

No new runs are needed for this. A static energy is that of the polymorph's lowest state, as it was relaxed for the ranking in r²SCAN+rVV10, with no spin–orbit coupling, and a volume is the mean over its states by their shares at 300 K. The free energies are those of the polymorphs' ranking, which adds the learned potential's harmonic vibrations and the orderings' entropy to DFT's energies. A relaxation settles a volume only roughly, so a ΔV within a chosen 0.5%, here 0.124 Å³/atom, is taken to leave the crossing unresolved.

| polymorph | volume (Å³/atom) | ΔV (Å³/atom) | ΔF at 300 K (meV/atom) | static ΔE (meV/atom) | crossing at 300 K (GPa) | static crossing (GPa) |
| --- | --- | --- | --- | --- | --- | --- |
| S2 | 24.712 | 0.000 | 0.00 | 0.00 | — | — |
| S1 | 25.575 | +0.863 | +3.33 | +0.59 | none | none |
| S3 | 24.512 | -0.200 | +3.85 | +3.18 | above 2.5 | above 2.5 |
| S4 | 24.748 | +0.036 | +9.12 | +9.80 | unresolved | unresolved |
| S7 | 24.121 | -0.591 | +11.28 | +9.49 | above 2.5 | above 2.5 |
| S8 | 24.217 | -0.495 | +11.90 | +10.03 | above 2.5 | above 2.5 |
| S6 | 24.461 | -0.251 | +12.46 | +11.86 | above 2.5 | above 2.5 |
| S33 | 25.690 | +0.978 | +13.89 | +18.28 | none | none |
| S38 | 25.279 | +0.567 | +14.30 | +17.11 | none | none |
| S5 | 24.535 | -0.177 | +14.37 | +14.27 | above 2.5 | above 2.5 |
| S16 | 25.146 | +0.434 | +14.43 | +15.33 | none | none |
| S29 | 25.014 | +0.302 | +15.47 | +17.38 | none | none |
| S30 | 24.873 | +0.161 | +15.63 | +17.76 | none | none |

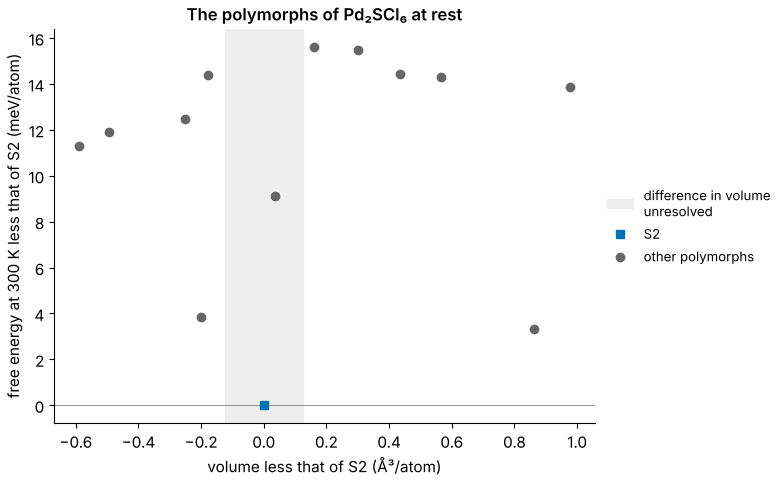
Each polymorph's free energy at 300 K against its static volume, both counted from those of S2. Pressure favours the points to the left.

First order neglects that two polymorphs may compress differently, so it holds only at a pressure that is small beside the bulk modulus. That of S2 is 12.4 GPa, and the order is followed to a fifth of it, 2.5 GPa. No polymorph that is more than 0.5% denser overtakes S2 at 300 K up to 2.5 GPa. Allowing for a volume that is up to 0.124 Å³/atom smaller than calculated, S3 might overtake S2 below 2.5 GPa.

### How far to trust it

The thermal terms are the learned potential's and harmonic, which is poor for a polymorph with soft modes, and nothing here measures their error. The volumes are static ones at rest, so thermal expansion is left out. Only polymorphs that were calculated in DFT are compared, so a denser one that is high at rest would be missed, and so would decomposition into other compounds.
